# The vibrations of Na2Cu4TeCl8

The nominal charges in Na2Cu4TeCl8 are Na +1, Cu +2, Te -2 and Cl -1. These are the harmonic vibrations of its low states, in a learned interatomic potential.

## S1, at 0.0 meV/atom

Harmonic phonons, in a supercell of 60 atoms: the mean frequency is 4.18 THz and the highest 11.37 THz.
This small supercell only interpolates most wave vectors, so imaginary modes in it are weak evidence of instability. They came out at q = (0.5, 0, 0), 1.08i THz; q = (0, 0.5, 0), 0.83i THz; q = (0, 0.5, 0.5), 0.75i THz; q = (0.5, 0.5, 0), 0.61i THz.
On the mesh, 1.2% of the modes came out below 0.3i THz. Imaginary modes count as real in what follows.
The zero-point energy is 26.0 meV/atom. The vibrational free energy is -47.6 meV/atom at 300 K and -403.7 at 900 K, with entropies of 4.99 and 8.22 k per atom.

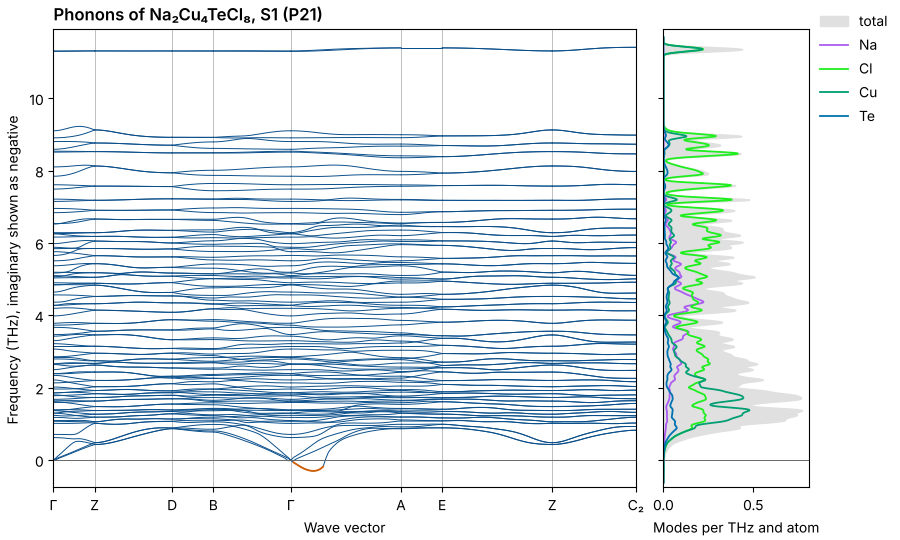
The phonon dispersion of S1, the lowest state, and its density of states by element, from finite displacements in a supercell of 960 atoms in the learned potential, with no splitting of longitudinal and transverse optical modes at Γ. A branch dips to 0.30i THz, but only where it is interpolated: at the wave vectors that the supercell holds, none is imaginary. The search's smaller supercell had given 1.08i THz at q = (0.5, 0, 0), which this one doesn't bear out. The top tenth of the frequency range, which ends near 11.4 THz, is 51% Cl and 49% Cu by kinetic energy, and the lowest 15% of the modes are 52% Cu and 34% Cl.

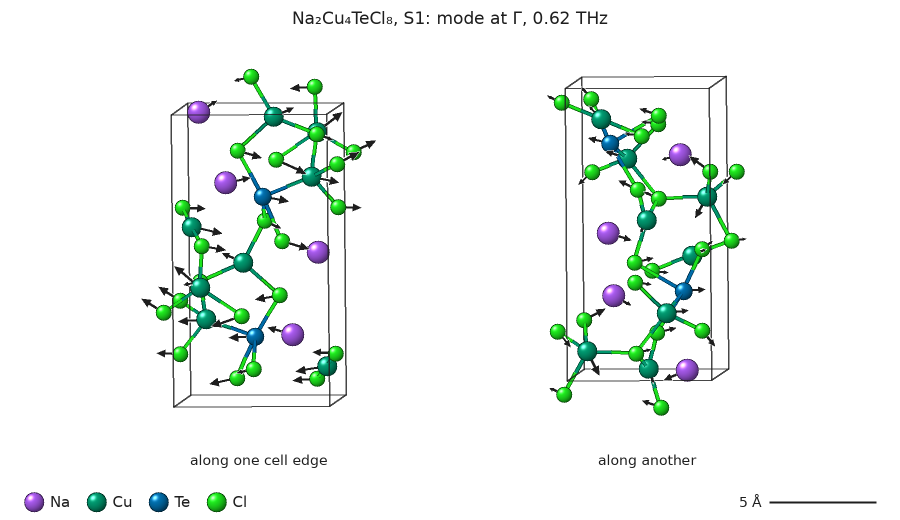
The lowest optical mode at Γ, in S1: 0.62 THz (21 cm⁻¹). By kinetic energy it is 38% Cl, 37% Cu and 22% Te. The arrows give the atoms' displacements, much enlarged and seen along two edges of the cell. Those under 15% of the largest are left out.

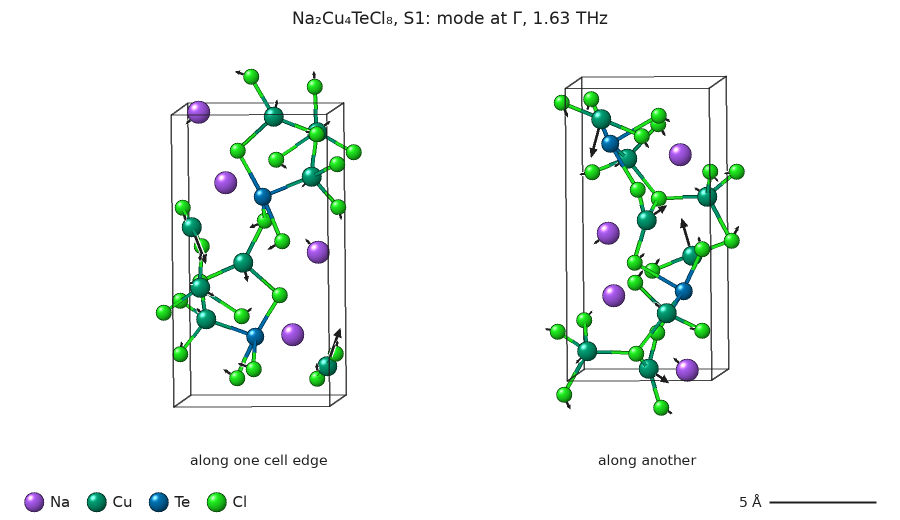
The mode at Γ in which Cu carries most of the motion, in S1: 1.63 THz (54 cm⁻¹). By kinetic energy it is 82% Cu and 15% Cl. The arrows give the atoms' displacements, much enlarged and seen along two edges of the cell. Those under 15% of the largest are left out.

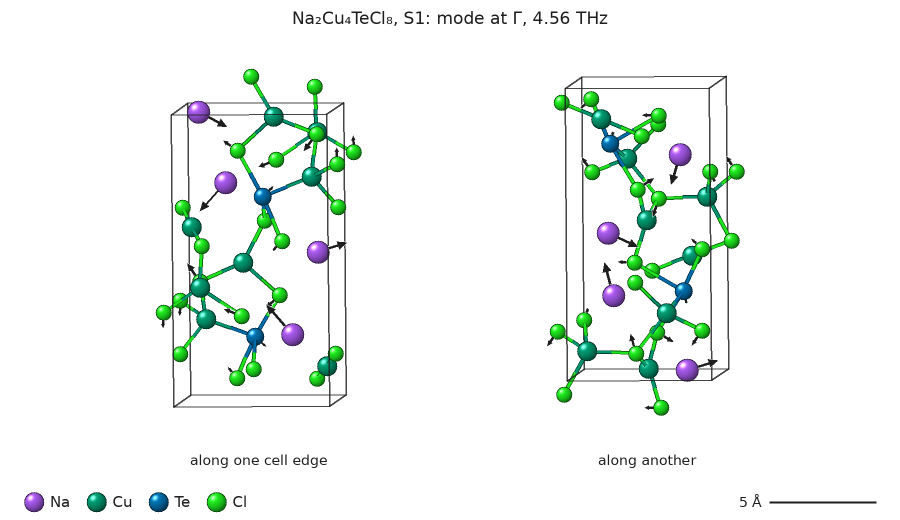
The mode at Γ in which Na carries most of the motion, in S1: 4.56 THz (152 cm⁻¹). By kinetic energy it is 51% Na and 38% Cl. The arrows give the atoms' displacements, much enlarged and seen along two edges of the cell. Those under 15% of the largest are left out.

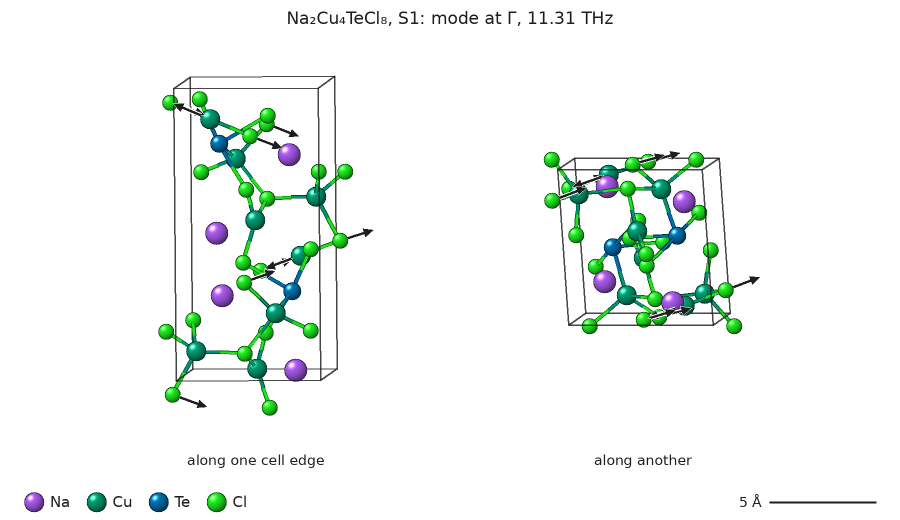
The highest mode at Γ, in S1: 11.31 THz (377 cm⁻¹). By kinetic energy it is 50% Cl and 50% Cu. The arrows give the atoms' displacements, much enlarged and seen along two edges of the cell. Those under 15% of the largest are left out.

## S2, at +1.4 meV/atom

Harmonic phonons, in a supercell of 45 atoms: the mean frequency is 4.25 THz and the highest 11.48 THz.
At Γ, in THz: 0.00 0.00 0.00 0.89 1.13 1.38 1.44 1.52 1.62 1.64 1.70 1.81 2.00 2.10 2.21 2.45 2.62 2.97 3.03 3.32 3.46 3.53 3.80 4.29 4.35 4.63 4.70 4.74 4.96 5.05 5.22 5.54 5.81 6.14 6.38 6.40 6.83 7.17 7.48 8.00 8.25 8.58 8.74 9.56 11.43
This small supercell only interpolates most wave vectors, so imaginary modes in it are weak evidence of instability. They came out at q = (0, 0, 0.5), 0.89i THz; q = (0, 0, 0.333), 0.75i THz; q = (0, 0.5, 0.5), 0.69i THz; q = (0, 0.333, -0.333), 0.65i THz.
On the mesh, 0.6% of the modes came out below 0.3i THz. Imaginary modes count as real in what follows.
The zero-point energy is 26.4 meV/atom. The vibrational free energy is -48.0 meV/atom at 300 K and -405.2 at 900 K, with entropies of 5.02 and 8.24 k per atom.

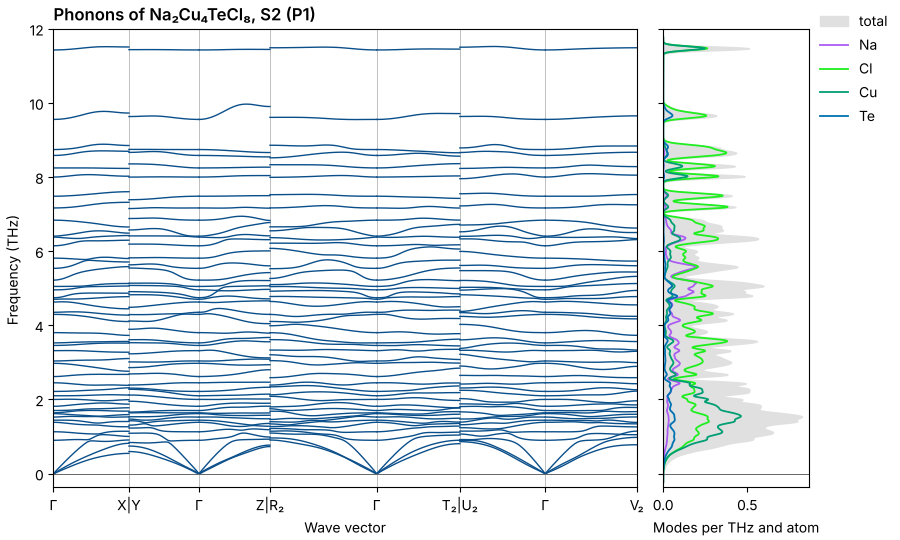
The phonon dispersion of S2, at +1.4 meV/atom, and its density of states by element, from finite displacements in a supercell of 960 atoms in the learned potential, with no splitting of longitudinal and transverse optical modes at Γ. No branch is imaginary. The search's smaller supercell had given 0.89i THz at q = (0, 0, 0.5), which this one doesn't bear out. The top tenth of the frequency range, which ends near 11.5 THz, is 51% Cl and 48% Cu by kinetic energy, and the lowest 15% of the modes are 50% Cu and 34% Cl.

## S3, at +1.5 meV/atom

Harmonic phonons, in a supercell of 60 atoms: the mean frequency is 4.21 THz and the highest 10.81 THz.
This small supercell only interpolates most wave vectors, so imaginary modes in it are weak evidence of instability. They came out at q = (0, 0.5, 0), 1.26i THz; q = (0, 0.5, 0.5), 1.14i THz; q = (0.5, 0, 0), 0.49i THz.
On the mesh, 0.5% of the modes came out below 0.3i THz. Imaginary modes count as real in what follows.
The zero-point energy is 26.2 meV/atom. The vibrational free energy is -44.7 meV/atom at 300 K and -395.0 at 900 K, with entropies of 4.88 and 8.11 k per atom.

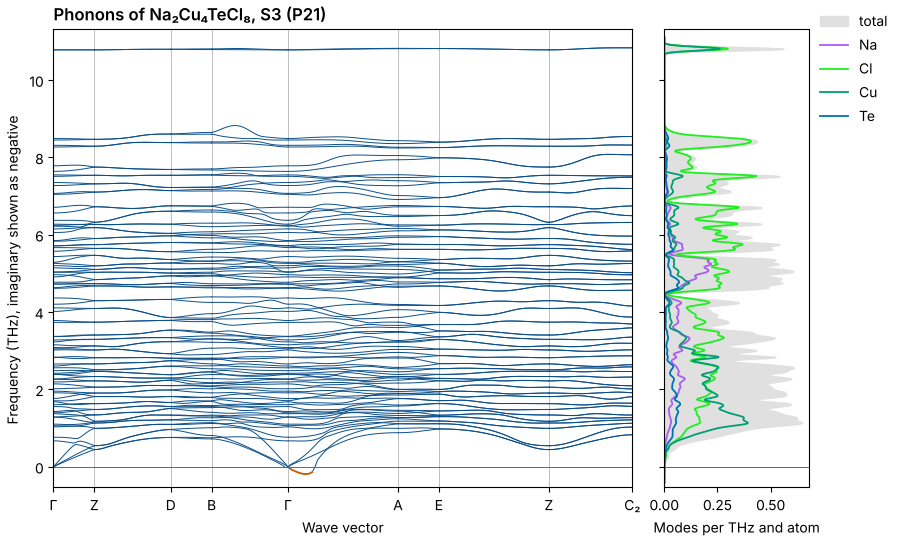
The phonon dispersion of S3, at +1.5 meV/atom, and its density of states by element, from finite displacements in a supercell of 960 atoms in the learned potential, with no splitting of longitudinal and transverse optical modes at Γ. A branch dips to 0.19i THz, but only where it is interpolated: at the wave vectors that the supercell holds, none is imaginary. The search's smaller supercell had given 1.26i THz at q = (0, 0.5, 0), which this one doesn't bear out. The top tenth of the frequency range, which ends near 10.9 THz, is 53% Cl and 47% Cu by kinetic energy, and the lowest 15% of the modes are 56% Cu and 28% Cl.
